# The Hubbard U: Yb4Pb3Se3N12, polymorph S42

The nominal charges in Yb4Pb3Se3N12 are Yb +3, Pb +4, Se +4 and N -3.

Semilocal functionals spread the electrons of a partly filled d or f shell too far, because each electron partly repels itself. DFT+U adds a penalty on fractional occupations of that shell, and its strength U has to come from somewhere. Here it is calculated in VASP 6.6.1 with r²SCAN.

The structure is polymorph S42. These are its lattice vectors in Å, and its atoms with their fractional coordinates:

```
   3.9033    0.0000    0.0000
  -0.0042    4.6986    0.0000
  -0.0546   -2.2891   27.1666
1 N 0.6262 0.0724 0.3625
2 N 0.1325 0.1259 0.6372
3 N 0.7645 0.1705 0.0971
4 N 0.2511 0.0775 0.9062
5 N 0.5733 0.7676 0.5485
6 N 0.0737 0.4232 0.4529
7 N 0.1979 0.5951 0.4346
8 N 0.7050 0.5947 0.5656
9 N 0.2660 0.6936 0.1351
10 N 0.7514 0.5528 0.8579
11 N 0.2592 0.3160 0.6550
12 N 0.7623 0.8934 0.3428
13 Se 0.7742 0.2547 0.2228
14 Se 0.2532 0.0101 0.7785
15 Se 0.7526 0.6158 0.9864
16 Yb 0.7498 0.0513 0.8602
17 Yb 0.2649 0.1918 0.1375
18 Yb 0.2513 0.5717 0.9020
19 Yb 0.7642 0.6700 0.0923
20 Pb 0.7573 0.5123 0.7712
21 Pb 0.2520 0.1180 0.9940
22 Pb 0.2796 0.7330 0.2242
```

## The U that matches a hybrid functional

A hybrid functional removes part of the same self-interaction error as a U does, with no parameter for each element. So one way to fix U is to ask at which value r²SCAN+U leaves the same moment on the open shell as HSE06 does. That moment measures how far the shell's electrons are shared with its neighbours. All these runs have the cell of 22 atoms, a 2×2×1 k-mesh and a cutoff of 500 eV, so that they can be compared directly. The U has Dudarev's form, in which it stands for U − J. The runs at U = 0, 2 eV start from free atoms, like that at 4, as not every step away from it settled. Any other run, and HSE06, goes on from its orbitals. The inputs shown are excerpts, and the cycles shown are the last start's last. HSE06 has PRECFOCK = Fast. In the tables of moments, ion 16 is Yb, ion 17 is Yb, ion 18 is Yb, ion 19 is Yb.

### r²SCAN+U at U = 0 eV

```
DAV:   5    -0.475651240046E+03   -0.47836E-03   -0.13402E-03  3180   0.147E-01    0.108E+00
DAV:   6    -0.475651287618E+03   -0.47573E-04   -0.76323E-05  1740   0.129E-01
   1 F= -.47565129E+03 E0= -.47562463E+03  d E =-.533118E-01  mag=     3.5022

 magnetization (x)
# of ion       s       p       d       f       tot
   16       -0.006  -0.038   0.003   0.728   0.687
   17       -0.005  -0.037   0.005   0.676   0.639
   18       -0.006  -0.037   0.004   0.718   0.679
   19       -0.005  -0.036   0.006   0.659   0.624
```

| Spin | Highest filled level (eV) | Lowest empty level (eV) |
| --- | --- | --- |
| 1 | 1.8601 | 2.2237 |
| 2 | 2.0211 | 2.0699 |

The number of filled bands differs between k-points. A band crosses the Fermi level on this mesh, so there is no gap.

### r²SCAN+U at U = 2 eV

```
DAV:   4    -0.474483756971E+03   -0.38973E-03   -0.22123E-04  2175   0.212E-01    0.263E-01
DAV:   5    -0.474483785858E+03   -0.28887E-04   -0.85692E-05  1605   0.983E-02
   1 F= -.47448379E+03 E0= -.47447099E+03  d E =-.255898E-01  mag=     3.9976

 magnetization (x)
# of ion       s       p       d       f       tot
   16       -0.006  -0.044   0.005   0.850   0.805
   17       -0.007  -0.046   0.005   0.898   0.850
   18       -0.006  -0.042   0.005   0.819   0.776
   19       -0.007  -0.041   0.003   0.856   0.812
```

| Spin | Highest filled level (eV) | Lowest empty level (eV) |
| --- | --- | --- |
| 1 | 1.9915 | 2.5668 |
| 2 | 2.0165 | 2.1973 |

The number of filled bands differs between k-points. A band crosses the Fermi level on this mesh, so there is no gap.

### r²SCAN+U at U = 4 eV

```
ENCUT = 500
LASPH = True
LMAXMIX = 6
EDIFF = 0.00022
ISMEAR = 0
SIGMA = 0.1
ISPIN = 2
LDAU = True
LDAUTYPE = 2
LDAUL = -1 -1 3 -1
LDAUU = 0 0 4 0
LDAUJ = 0 0 0 0
METAGGA = R2SCAN
ISTART = 1
ICHARG = 0
```

```
DAV:   4    -0.473777780955E+03    0.39164E-06   -0.82224E-05  1980   0.779E-02    0.196E+00
DAV:   5    -0.473777769170E+03    0.11785E-04   -0.35039E-05  1875   0.751E-02
   1 F= -.47377777E+03 E0= -.47376987E+03  d E =-.157895E-01  mag=     3.9969

 magnetization (x)
# of ion       s       p       d       f       tot
   16       -0.006  -0.047   0.006   0.950   0.902
   17       -0.007  -0.047   0.006   0.956   0.909
   18       -0.006  -0.046   0.006   0.910   0.864
   19       -0.007  -0.046   0.005   0.939   0.891
```

| Spin | Highest filled level (eV) | Lowest empty level (eV) |
| --- | --- | --- |
| 1 | 2.3409 | 2.6970 |
| 2 | 2.4615 | 2.5907 |

The gap is 2.5907 − (2.4615) = 0.1292 eV.

### r²SCAN+U at U = 6 eV

```
DAV:  16    -0.473377102119E+03    0.56900E-03   -0.67385E-04  2535   0.395E-01    0.276E-01
DAV:  17    -0.473377241325E+03   -0.13921E-03   -0.21156E-04  1935   0.226E-01
   1 F= -.47337724E+03 E0= -.47337043E+03  d E =-.136207E-01  mag=     4.0114

 magnetization (x)
# of ion       s       p       d       f       tot
   16       -0.007  -0.049   0.007   0.981   0.932
   17       -0.007  -0.049   0.007   0.979   0.930
   18       -0.007  -0.049   0.007   0.979   0.930
   19       -0.007  -0.048   0.006   0.973   0.925
```

| Spin | Highest filled level (eV) | Lowest empty level (eV) |
| --- | --- | --- |
| 1 | 2.4700 | 2.6686 |
| 2 | 2.4888 | 2.6733 |

The gap is 2.6686 − (2.4888) = 0.1798 eV.

### r²SCAN+U at U = 8 eV

```
DAV:  11    -0.473088981572E+03   -0.74639E-03   -0.56291E-03  3900   0.291E-01    0.207E+00
DAV:  12    -0.473089019791E+03   -0.38219E-04   -0.48637E-04  2640   0.140E-01
   1 F= -.47308902E+03 E0= -.47308310E+03  d E =-.118492E-01  mag=     4.0052

 magnetization (x)
# of ion       s       p       d       f       tot
   16       -0.007  -0.049   0.007   0.989   0.940
   17       -0.007  -0.049   0.007   0.988   0.939
   18       -0.007  -0.049   0.007   0.988   0.939
   19       -0.007  -0.049   0.007   0.986   0.937
```

| Spin | Highest filled level (eV) | Lowest empty level (eV) |
| --- | --- | --- |
| 1 | 2.4616 | 2.6606 |
| 2 | 2.4654 | 2.6665 |

The gap is 2.6606 − (2.4654) = 0.1952 eV.

### r²SCAN+U at U = 10 eV

```
DAV:  18    -0.472853725390E+03    0.55219E-03   -0.14894E-03  3495   0.481E-01    0.257E+00
DAV:  19    -0.472853750297E+03   -0.24907E-04   -0.65163E-04  2700   0.144E-01
   1 F= -.47285375E+03 E0= -.47284628E+03  d E =-.149461E-01  mag=     4.0058

 magnetization (x)
# of ion       s       p       d       f       tot
   16       -0.007  -0.050   0.007   0.993   0.944
   17       -0.007  -0.049   0.007   0.993   0.944
   18       -0.007  -0.050   0.007   0.993   0.944
   19       -0.007  -0.049   0.007   0.992   0.943
```

| Spin | Highest filled level (eV) | Lowest empty level (eV) |
| --- | --- | --- |
| 1 | 2.4781 | 2.6523 |
| 2 | 2.4800 | 2.6621 |

The gap is 2.6523 − (2.4800) = 0.1723 eV.

### HSE06

```
ENCUT = 500
LASPH = True
LMAXMIX = 6
EDIFF = 0.00022
ISMEAR = 0
SIGMA = 0.1
ISPIN = 2
GGA = PE
LHFCALC = True
HFSCREEN = 0.20787
PRECFOCK = Fast
ISTART = 1
ICHARG = 0
```

```
DAV:   8    -0.180250019809E+03    0.30878E-03   -0.33268E-04  2220   0.321E-01    0.154E-01
DAV:   9    -0.180249979994E+03    0.39815E-04   -0.20120E-04  2070   0.291E-01
   1 F= -.18024998E+03 E0= -.18024681E+03  d E =-.633254E-02  mag=     4.0044

 magnetization (x)
# of ion       s       p       d       f       tot
   16       -0.002  -0.015   0.006   0.972   0.960
   17       -0.002  -0.016   0.006   0.970   0.958
   18       -0.002  -0.016   0.006   0.970   0.959
   19       -0.002  -0.015   0.005   0.961   0.950
```

| Spin | Highest filled level (eV) | Lowest empty level (eV) |
| --- | --- | --- |
| 1 | 2.4192 | 2.6667 |
| 2 | 2.4305 | 2.6743 |

The gap is 2.6667 − (2.4305) = 0.2362 eV.

### Matching

At U = 0 eV the cell's net moment isn't HSE06's 4.006 μB, so those runs are in another spin state, and are left out of the match.

HSE06's gap is 0.2362 eV, and the scan's gaps run from 0.0000 to 0.1952 eV. No two neighbouring runs with a gap and HSE06's spin state lie on either side of it, so the gap fixes no U.

Yb's mean moment is 0.9682 μB in HSE06, and 0.9387 and 0.9780 at U = 4 and 6 eV. So U = 4 + 2 × (0.9682 − 0.9387) / (0.9780 − 0.9387) = 5.50 eV. Atom by atom the same working gives 5.42, 5.22, 5.74, 5.29, and those that match have a standard deviation of 0.20 eV. The moment changes by 0.0197 μB per eV there, so its last printed digit is worth 0.05 eV. In quadrature these give ± 0.21 eV, which is numerical only.

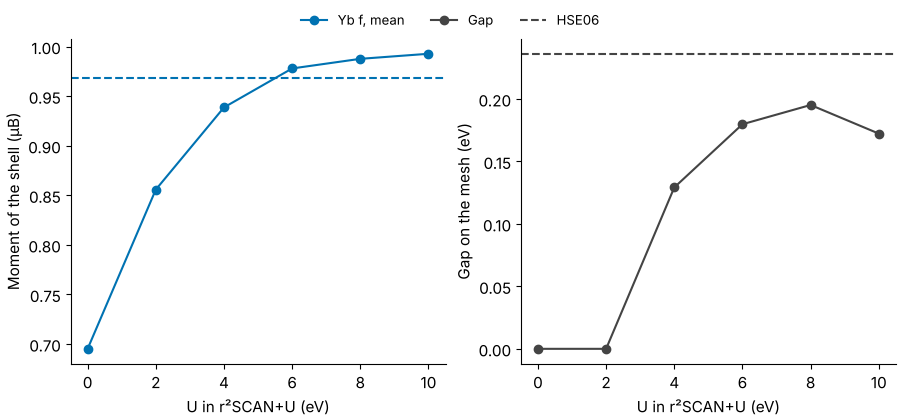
The open shell's moment (left) and the gap (right) in r²SCAN+U against U. The dashed lines are HSE06's values on the same cell and k-mesh.

## The U that is adopted

All of this crystal's polymorphs share one U for each element, so that their results can be compared. It was fixed on polymorph S42, and is rounded to 0.1 eV. Yb takes the U that matches HSE06's moment, as neither the gap nor a linear response had fixed this f shell's own U.

| Element | U (eV) | Fixed by |
| --- | --- | --- |
| Yb | 5.5 | HSE06's moment |

## Wall times of this state's runs

```
VASP, r²SCAN+U at U = 4 eV, begun from free atoms: 22 atoms, 2×2×1 k-mesh, 1711 s with any restarts, on 60 CPU cores (AMD EPYC)
VASP, r²SCAN+U at U = 2 eV, begun from free atoms: 22 atoms, 2×2×1 k-mesh, 1578 s with any restarts, on 60 CPU cores (AMD EPYC)
VASP, r²SCAN+U at U = 0 eV, begun from free atoms: 22 atoms, 2×2×1 k-mesh, 1611 s with any restarts, on 60 CPU cores (AMD EPYC)
VASP, r²SCAN+U at U = 6 eV, begun from another U's orbitals: 22 atoms, 2×2×1 k-mesh, 63 s with any restarts, on 60 CPU cores (AMD EPYC)
VASP, r²SCAN+U at U = 8 eV, begun from another U's orbitals: 22 atoms, 2×2×1 k-mesh, 48 s with any restarts, on 60 CPU cores (AMD EPYC)
VASP, r²SCAN+U at U = 10 eV, begun from another U's orbitals: 22 atoms, 2×2×1 k-mesh, 68 s with any restarts, on 60 CPU cores (AMD EPYC)
VASP, HSE06, begun from r²SCAN+U's orbitals: 22 atoms, 2×2×1 k-mesh, 599 s with any restarts, on 60 CPU cores (AMD EPYC)
```

## Limits

The open shells' moments start parallel. That need not be the lowest spin order, so gaps in another order or on another k-mesh will differ. There is no spin–orbit coupling, and the atoms are held where r²SCAN+rVV10 put them. The runs leave out rVV10. A U belongs to the projectors on which it acts, here those of VASP's Yb_h, and doesn't carry over to another code or another PAW file. An open f shell can have several metastable orbital fillings, which weren't searched, and its moment here is of spin alone. Plain r²SCAN makes this state a metal. On so few k-points a small gap may be only a spacing of levels. A first try of this comparison gave no result, so the runs shown have a looser tolerance, and their wall times leave that try out. The linear response of Yb (atom 17) in 22 atoms has no result, as its runs didn't finish.
